# Powder patterns and thermal motion: LiCrGaCuCl6, polymorph F1

DFT here is VASP in r²SCAN+rVV10.

The nominal charges in LiCrGaCuCl6 are Li +1, Cr +3, Ga +1, Cu +1 and Cl -1.

The phonons here are calculated in the learned interatomic potential that was used for the structure search.

A powder pattern is how a laboratory would recognise the phase. The lines' places follow from the cell by Bragg's law, λ = 2d sin θ, and their strengths from the structure factor F = Σ f·exp(−2π² g·U·g)·exp(2πi g·r), summed over the atoms. Here g is the reciprocal vector of length 1/d, r an atom's place, U its tensor of mean square displacements, and f its scattering strength. For X-rays f starts at the atomic number and falls with sin θ/λ, and for neutrons it's a fixed length, which doesn't grow with the atomic number. Both come from standard tables for neutral, natural atoms. The wavelength is set to λ = 1.5406 Å (copper Kα₁) throughout.

Polymorph F1's values are those of ordering F1-1 (P1, 20 atoms) alone. It stands for 100% of the weight at 300 K, which is its own and that of any other orderings that weren't calculated and are assigned to it. It is periodic, so disorder among the sites isn't included.

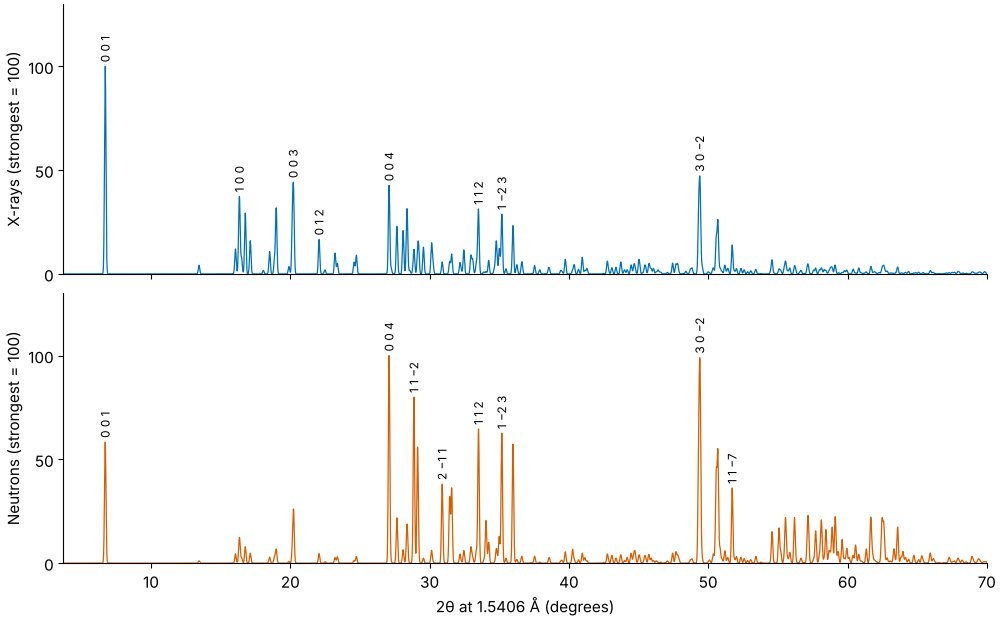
The calculated powder pattern of F1, for X-rays (top) and neutrons (bottom). Lines are given a full width of 0.12°, and some strong peaks are labelled, in the conventional cell of F1, by the reflection that adds the most at their top.

## Polymorph F1

DFT's static cell, in P1, has a = 6.255, b = 6.258 and c = 13.338 Å, with α = 90.1°, β = 101.1° and γ = 118.4°. The thermal strain comes from the learned potential's phonons in twelve strained cells. To first order it is the elastic compliance times Σ E·γ/V, where E is a mode's energy with its zero-point part, γ its Grüneisen tensor and V the volume. At 300 K that gives 0.58%, 0.55% and 0.94% along a, b and c. The cell then has a = 6.291, b = 6.292 and c = 13.464 Å, with α = 90.1°, β = 100.8° and γ = 118.3°, which is 2.4% larger in volume. The fractional coordinates are left as DFT's.

### Thermal motion

An atom of mass m has U = Σ E·e·e*/(m·ω²), averaged over the mesh's wave vectors and summed over the branches, where E is a mode's energy with its zero-point part and e the atom's part of its eigenvector. These come from the learned potential's harmonic phonons, on a mesh of 12×12×6. A finite mesh misses a little of the longest waves' motion. At 300 K the distinct sites have the following, in Å², with B = 8π²U for the mean.

| Element and Wyckoff letter | x | y | z | Least U | Middle | Greatest | Mean U | B |
| --- | --- | --- | --- | --- | --- | --- | --- | --- |
| Li a | 0.0616 | 0.9962 | 0.9839 | 0.0274 | 0.0373 | 0.0417 | 0.0355 | 2.80 |
| Li a | 0.4078 | 0.6496 | 0.9835 | 0.0279 | 0.0357 | 0.0427 | 0.0355 | 2.80 |
| Cl a | 0.8248 | 0.8695 | 0.6365 | 0.0148 | 0.0168 | 0.0199 | 0.0172 | 1.35 |
| Cl a | 0.7952 | 0.0248 | 0.0932 | 0.0159 | 0.0247 | 0.0331 | 0.0246 | 1.94 |
| Cl a | 0.3479 | 0.9726 | 0.8613 | 0.0149 | 0.0153 | 0.0350 | 0.0217 | 1.72 |
| Cl a | 0.4880 | 0.1717 | 0.6431 | 0.0139 | 0.0140 | 0.0255 | 0.0178 | 1.41 |
| Cl a | 0.1946 | 0.5139 | 0.6420 | 0.0143 | 0.0166 | 0.0227 | 0.0179 | 1.41 |
| Cl a | 0.6755 | 0.6596 | 0.8659 | 0.0143 | 0.0161 | 0.0206 | 0.0170 | 1.34 |
| Cl a | 0.4688 | 0.3589 | 0.0979 | 0.0164 | 0.0251 | 0.0344 | 0.0253 | 2.00 |
| Cl a | 0.7007 | 0.4543 | 0.4243 | 0.0161 | 0.0238 | 0.0296 | 0.0231 | 1.83 |
| Cl a | 0.3327 | 0.7979 | 0.4022 | 0.0171 | 0.0227 | 0.0533 | 0.0310 | 2.45 |
| Cl a | 0.0359 | 0.2942 | 0.8668 | 0.0143 | 0.0169 | 0.0209 | 0.0174 | 1.37 |
| Cl a | 0.1214 | 0.6834 | 0.0837 | 0.0160 | 0.0199 | 0.0331 | 0.0230 | 1.82 |
| Cl a | 0.0466 | 0.1442 | 0.4073 | 0.0158 | 0.0255 | 0.0404 | 0.0272 | 2.15 |
| Cr a | 0.2610 | 0.2437 | 0.7532 | 0.0128 | 0.0144 | 0.0194 | 0.0155 | 1.23 |
| Cr a | 0.5856 | 0.9106 | 0.7513 | 0.0127 | 0.0139 | 0.0188 | 0.0152 | 1.20 |
| Cu a | 0.8306 | 0.5102 | 0.6204 | 0.0222 | 0.0289 | 0.1161 | 0.0557 | 4.40 |
| Cu a | 0.7111 | 0.8265 | 0.4446 | 0.0304 | 0.0349 | 0.1940 | 0.0864 | 6.82 |
| Ga a | 0.9832 | 0.4436 | 0.3416 | 0.0145 | 0.0174 | 0.0188 | 0.0169 | 1.34 |
| Ga a | 0.8420 | 0.3817 | 0.1581 | 0.0139 | 0.0171 | 0.0177 | 0.0163 | 1.28 |

| T (K) | Mean U of Li | Mean U of Cl | Mean U of Cr | Mean U of Cu | Mean U of Ga |
| --- | --- | --- | --- | --- | --- |
| 0 | 0.0118 | 0.0039 | 0.0026 | 0.0056 | 0.0023 |
| 100 | 0.0161 | 0.0082 | 0.0057 | 0.0242 | 0.0060 |
| 200 | 0.0252 | 0.0149 | 0.0104 | 0.0476 | 0.0112 |
| 300 | 0.0355 | 0.0219 | 0.0153 | 0.0711 | 0.0166 |
| 400 | 0.0462 | 0.0290 | 0.0203 | 0.0946 | 0.0220 |
| 600 | 0.0681 | 0.0433 | 0.0303 | 0.1418 | 0.0329 |
| 900 | 0.1014 | 0.0648 | 0.0453 | 0.2126 | 0.0492 |

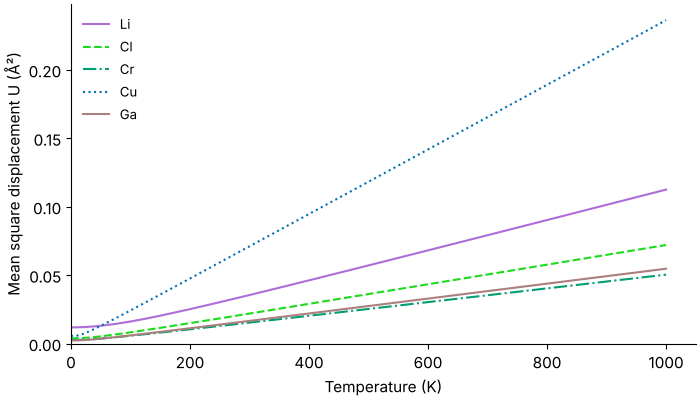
The harmonic mean square displacement along one direction in F1, averaged over directions and over each element's atoms. What remains at 0 K is zero-point motion.

### The strongest X-ray line, worked through

For 0 0 1, d = 13.1556 Å, so 2θ = 6.71° and sin θ/λ = 0.0380 per Å. Each element's sum is over its atoms in the calculated cell of 20, and holds their phases and thermal factors.

| Element | f (electrons) | Sum, real part | Imaginary part |
| --- | --- | --- | --- |
| Li | 2.82 | 1.981 | −0.204 |
| Cl | 16.71 | 0.051 | −1.358 |
| Cr | 23.60 | 0.028 | −1.996 |
| Cu | 28.67 | −1.638 | −0.344 |
| Ga | 30.59 | 0.001 | 1.674 |

Adding f times each sum gives |F| = 49.3 electrons. The line's strength is |F|² times the number of equivalent reflections, 2, times the Lorentz and polarisation factor (1 + cos²2θ)/(sin²θ·cos θ) = 580.4. Neutrons have the same form without the factor 1 + cos²2θ.

### Lines

From 2θ = 3.1° to 70°, 222 distinct reflections reach 1% of the strongest for X-rays or for neutrons. These are the 150 strongest. Reflections that overlap are listed apart.

| h k l | d (Å) | 2θ (°) | Equivalents | X-ray F (electrons) | X-ray strength (strongest = 100) | Neutron F (fm) | Neutron strength (strongest = 100) |
| --- | --- | --- | --- | --- | --- | --- | --- |
| 0 0 1 | 13.1556 | 6.71 | 2 | 49.3 | 100.0 | 18.9 | 58.4 |
| 0 0 2 | 6.5778 | 13.45 | 2 | 20.3 | 4.2 | 5.3 | 1.1 |
| 0 1 0 | 5.5131 | 16.06 | 2 | 41.2 | 12.0 | 12.4 | 4.5 |
| 1 0 −1 | 5.4303 | 16.31 | 2 | 42.3 | 12.2 | 10.6 | 3.1 |
| 1 0 0 | 5.4147 | 16.36 | 2 | 64.7 | 28.4 | 19.0 | 10.1 |
| 1 −1 0 | 5.3671 | 16.50 | 2 | 33.5 | 7.5 | 9.7 | 2.6 |
| 0 1 −1 | 5.2831 | 16.77 | 2 | 67.3 | 29.3 | 17.3 | 7.9 |
| −1 1 1 | 5.1729 | 17.13 | 2 | 50.9 | 16.0 | 13.7 | 4.8 |
| 1 −1 1 | 4.7883 | 18.52 | 2 | 45.2 | 10.8 | 11.5 | 2.9 |
| 1 0 −2 | 4.6999 | 18.87 | 2 | 37.0 | 6.9 | 12.5 | 3.3 |
| 1 0 1 | 4.6696 | 18.99 | 2 | 79.3 | 31.5 | 17.9 | 6.7 |
| 0 1 −2 | 4.4583 | 19.90 | 2 | 28.0 | 3.6 | 6.5 | 0.8 |
| −1 1 2 | 4.4031 | 20.15 | 2 | 74.2 | 24.4 | 18.3 | 6.2 |
| 0 0 3 | 4.3852 | 20.23 | 2 | 89.7 | 35.3 | 36.3 | 24.3 |
| 0 1 2 | 4.0253 | 22.06 | 2 | 67.2 | 16.6 | 17.2 | 4.6 |
| 1 0 −3 | 3.8296 | 23.21 | 2 | 55.2 | 10.1 | 13.8 | 2.7 |
| 1 0 2 | 3.8023 | 23.38 | 2 | 39.5 | 5.1 | 14.8 | 3.0 |
| 0 1 −3 | 3.6191 | 24.58 | 2 | 43.9 | 5.7 | 9.9 | 1.2 |
| −1 1 3 | 3.5956 | 24.74 | 2 | 55.9 | 9.0 | 16.0 | 3.2 |
| 0 0 4 | 3.2889 | 27.09 | 2 | 133.7 | 42.6 | 97.5 | 100.0 |
| 0 1 3 | 3.2711 | 27.24 | 2 | 32.8 | 2.5 | 7.6 | 0.6 |
| 1 1 −1 | 3.2232 | 27.65 | 2 | 97.9 | 21.9 | 46.3 | 21.7 |
| 1 1 0 | 3.1734 | 28.10 | 2 | 97.4 | 20.9 | 25.7 | 6.5 |
| 1 −2 0 | 3.1446 | 28.36 | 2 | 93.6 | 18.9 | 30.5 | 8.9 |
| −2 1 1 | 3.1400 | 28.40 | 2 | 84.6 | 15.4 | 34.8 | 11.6 |
| 2 −1 0 | 3.0898 | 28.87 | 2 | 48.7 | 4.9 | 63.8 | 37.9 |
| 1 1 −2 | 3.0895 | 28.88 | 2 | 57.3 | 6.8 | 67.2 | 42.1 |
| −1 2 1 | 3.0624 | 29.14 | 2 | 69.0 | 9.7 | 77.9 | 55.5 |
| 1 −2 1 | 3.0546 | 29.21 | 2 | 74.2 | 11.2 | 11.2 | 1.1 |
| −2 1 2 | 3.0198 | 29.56 | 2 | 80.9 | 12.9 | 16.3 | 2.4 |
| 1 1 1 | 2.9630 | 30.14 | 2 | 59.1 | 6.6 | 25.1 | 5.4 |
| 0 1 −4 | 2.9625 | 30.14 | 2 | 63.5 | 7.7 | 9.0 | 0.7 |
| −1 1 4 | 2.9531 | 30.24 | 2 | 50.6 | 4.8 | 7.7 | 0.5 |
| 2 −1 1 | 2.8913 | 30.90 | 2 | 56.8 | 5.8 | 68.2 | 38.1 |
| −1 2 2 | 2.8433 | 31.44 | 2 | 58.4 | 5.9 | 63.1 | 31.6 |
| 1 −2 2 | 2.8309 | 31.58 | 2 | 45.9 | 3.6 | 12.5 | 1.2 |
| 1 1 −3 | 2.8304 | 31.59 | 2 | 58.5 | 5.9 | 66.3 | 34.6 |
| −2 1 3 | 2.7793 | 32.18 | 2 | 56.9 | 5.3 | 23.9 | 4.3 |
| 0 2 0 | 2.7565 | 32.45 | 2 | 71.4 | 8.3 | 21.2 | 3.3 |
| 0 2 −1 | 2.7558 | 32.46 | 2 | 45.7 | 3.4 | 19.2 | 2.7 |
| 2 0 −2 | 2.7152 | 32.96 | 2 | 74.2 | 8.6 | 32.3 | 7.6 |
| 2 0 0 | 2.7073 | 33.06 | 2 | 38.4 | 2.3 | 17.1 | 2.1 |
| 0 1 4 | 2.7041 | 33.10 | 2 | 57.5 | 5.1 | 14.4 | 1.5 |
| 2 −2 0 | 2.6836 | 33.36 | 2 | 52.0 | 4.1 | 26.4 | 5.0 |
| 1 −1 4 | 2.6759 | 33.46 | 2 | 61.6 | 5.8 | 11.5 | 0.9 |
| 1 1 2 | 2.6720 | 33.51 | 2 | 134.9 | 27.5 | 95.3 | 64.0 |
| 0 0 5 | 2.6311 | 34.05 | 2 | 28.1 | 1.1 | 54.8 | 20.5 |
| 2 −1 2 | 2.6167 | 34.24 | 2 | 67.4 | 6.5 | 38.6 | 10.1 |
| −2 2 2 | 2.5865 | 34.65 | 2 | 41.6 | 2.4 | 6.5 | 0.3 |
| 1 0 4 | 2.5781 | 34.77 | 2 | 88.1 | 10.8 | 23.4 | 3.6 |
| 2 −2 1 | 2.5744 | 34.82 | 2 | 71.2 | 7.1 | 25.9 | 4.4 |
| −1 2 3 | 2.5623 | 34.99 | 2 | 66.4 | 6.1 | 41.1 | 11.0 |
| 2 0 −3 | 2.5600 | 35.02 | 2 | 70.5 | 6.8 | 18.5 | 2.2 |
| 1 −2 3 | 2.5487 | 35.18 | 2 | 139.7 | 26.5 | 97.6 | 61.3 |
| 2 0 1 | 2.5469 | 35.21 | 2 | 43.3 | 2.5 | 15.3 | 1.5 |
| 1 1 −4 | 2.5282 | 35.48 | 2 | 43.1 | 2.5 | 19.4 | 2.4 |
| −2 1 4 | 2.4937 | 35.99 | 2 | 134.1 | 23.3 | 96.4 | 57.3 |
| 0 1 −5 | 2.4762 | 36.25 | 2 | 54.4 | 3.8 | 15.9 | 1.5 |
| 0 2 2 | 2.4535 | 36.60 | 2 | 45.2 | 2.5 | 18.2 | 2.0 |
| 0 2 −3 | 2.4507 | 36.64 | 2 | 56.0 | 3.9 | 16.7 | 1.7 |
| 2 −2 2 | 2.3941 | 37.54 | 2 | 58.5 | 4.0 | 24.2 | 3.4 |
| 2 −1 3 | 2.3310 | 38.59 | 2 | 44.0 | 2.1 | 21.1 | 2.4 |
| 1 −2 4 | 2.2665 | 39.74 | 2 | 62.3 | 4.0 | 25.1 | 3.3 |
| 1 −1 5 | 2.2658 | 39.75 | 2 | 54.4 | 3.1 | 20.7 | 2.2 |
| 1 1 −5 | 2.2382 | 40.26 | 2 | 41.7 | 1.8 | 36.1 | 6.6 |
| 0 2 3 | 2.2321 | 40.38 | 2 | 64.6 | 4.2 | 17.8 | 1.6 |
| −2 1 5 | 2.2156 | 40.69 | 2 | 47.4 | 2.2 | 18.1 | 1.6 |
| 1 0 −6 | 2.2018 | 40.96 | 2 | 80.2 | 6.3 | 27.3 | 3.6 |
| 0 0 6 | 2.1926 | 41.14 | 2 | 34.5 | 1.1 | 21.8 | 2.3 |
| 2 −2 3 | 2.1843 | 41.30 | 2 | 52.0 | 2.6 | 15.1 | 1.1 |
| −1 1 6 | 2.1130 | 42.76 | 2 | 67.2 | 4.0 | 25.4 | 2.9 |
| 1 1 4 | 2.0986 | 43.07 | 2 | 46.0 | 1.8 | 23.8 | 2.5 |
| 2 1 0 | 2.0676 | 43.75 | 2 | 57.2 | 2.7 | 19.5 | 1.7 |
| −3 2 1 | 2.0482 | 44.18 | 2 | 47.7 | 1.9 | 25.2 | 2.7 |
| −2 3 1 | 2.0363 | 44.45 | 2 | 63.1 | 3.2 | 30.7 | 4.0 |
| −3 2 2 | 2.0266 | 44.68 | 2 | 67.2 | 3.6 | 25.8 | 2.8 |
| −1 2 5 | 2.0235 | 44.75 | 2 | 51.8 | 2.1 | 31.7 | 4.2 |
| 0 2 4 | 2.0127 | 45.01 | 2 | 54.6 | 2.3 | 18.5 | 1.4 |
| 1 2 −3 | 2.0110 | 45.04 | 2 | 58.1 | 2.6 | 18.0 | 1.3 |
| 1 −3 2 | 1.9949 | 45.43 | 2 | 60.6 | 2.8 | 25.6 | 2.7 |
| −2 2 5 | 1.9917 | 45.50 | 2 | 61.6 | 2.9 | 23.2 | 2.2 |
| 2 1 1 | 1.9823 | 45.73 | 2 | 57.2 | 2.5 | 26.2 | 2.8 |
| −2 3 2 | 1.9799 | 45.79 | 2 | 57.4 | 2.5 | 9.3 | 0.3 |
| 2 −2 4 | 1.9753 | 45.90 | 2 | 56.6 | 2.4 | 24.6 | 2.4 |
| 2 0 −6 | 1.9148 | 47.44 | 2 | 86.4 | 5.2 | 35.7 | 4.8 |
| −3 1 4 | 1.9064 | 47.66 | 2 | 61.0 | 2.6 | 27.8 | 2.9 |
| 1 0 −7 | 1.9055 | 47.69 | 2 | 50.9 | 1.8 | 25.7 | 2.5 |
| 2 0 4 | 1.9012 | 47.80 | 2 | 75.4 | 3.9 | 29.4 | 3.2 |
| 2 1 2 | 1.8678 | 48.71 | 2 | 58.4 | 2.2 | 19.8 | 1.4 |
| 1 1 5 | 1.8638 | 48.82 | 2 | 58.5 | 2.2 | 21.8 | 1.7 |
| 0 3 −1 | 1.8464 | 49.32 | 2 | 204.2 | 26.6 | 122.9 | 53.5 |
| 3 0 −2 | 1.8435 | 49.40 | 2 | 206.2 | 27.1 | 123.5 | 53.9 |
| 2 −1 5 | 1.8422 | 49.44 | 2 | 161.8 | 16.6 | 106.8 | 40.2 |
| 3 0 −3 | 1.8101 | 50.37 | 2 | 43.7 | 1.2 | 27.4 | 2.6 |
| 3 0 0 | 1.8049 | 50.53 | 2 | 15.5 | 0.1 | 28.0 | 2.7 |
| −1 2 6 | 1.8033 | 50.57 | 2 | 164.2 | 16.3 | 108.7 | 40.2 |
| −3 3 1 | 1.7994 | 50.69 | 2 | 200.6 | 24.2 | 123.0 | 51.2 |
| 0 3 1 | 1.7948 | 50.83 | 2 | 20.3 | 0.2 | 30.5 | 3.1 |
| 1 −2 6 | 1.7939 | 50.86 | 2 | 63.4 | 2.4 | 34.9 | 4.1 |
| 2 −2 5 | 1.7831 | 51.19 | 2 | 83.7 | 4.1 | 42.0 | 5.9 |
| 1 1 −7 | 1.7660 | 51.72 | 2 | 156.0 | 14.0 | 105.2 | 36.2 |
| −2 1 7 | 1.7563 | 52.03 | 2 | 67.5 | 2.6 | 31.2 | 3.2 |
| 2 0 5 | 1.7134 | 53.43 | 2 | 51.5 | 1.4 | 30.3 | 2.9 |
| 3 −3 2 | 1.6801 | 54.58 | 2 | 78.3 | 3.1 | 45.1 | 6.1 |
| 0 3 −4 | 1.6799 | 54.59 | 2 | 83.1 | 3.5 | 54.9 | 9.0 |
| 1 1 6 | 1.6661 | 55.08 | 2 | 55.8 | 1.5 | 74.4 | 16.4 |
| 3 0 −5 | 1.6625 | 55.21 | 2 | 58.5 | 1.7 | 41.8 | 5.1 |
| 1 −3 5 | 1.6555 | 55.46 | 2 | 77.1 | 2.9 | 27.7 | 2.2 |
| 3 0 2 | 1.6531 | 55.55 | 2 | 83.7 | 3.4 | 80.3 | 18.8 |
| −2 3 5 | 1.6524 | 55.57 | 2 | 69.9 | 2.4 | 31.6 | 2.9 |
| 0 0 8 | 1.6445 | 55.86 | 2 | 58.8 | 1.7 | 36.2 | 3.8 |
| 0 3 3 | 1.6357 | 56.19 | 2 | 79.3 | 3.0 | 84.1 | 20.3 |
| 2 2 −2 | 1.6116 | 57.11 | 2 | 64.3 | 1.9 | 27.8 | 2.2 |
| 2 2 −1 | 1.6109 | 57.13 | 2 | 31.7 | 0.5 | 59.6 | 9.9 |
| 2 1 4 | 1.6105 | 57.15 | 2 | 61.1 | 1.7 | 29.6 | 2.4 |
| 1 −2 7 | 1.6093 | 57.20 | 2 | 52.2 | 1.2 | 67.0 | 12.5 |
| 3 −3 3 | 1.5961 | 57.71 | 2 | 80.1 | 2.9 | 75.2 | 15.5 |
| 3 −1 4 | 1.5897 | 57.97 | 2 | 52.8 | 1.2 | 28.9 | 2.3 |
| 2 2 0 | 1.5867 | 58.09 | 2 | 30.3 | 0.4 | 51.4 | 7.2 |
| 0 3 −5 | 1.5855 | 58.13 | 2 | 75.0 | 2.5 | 74.4 | 15.0 |
| 2 −3 5 | 1.5807 | 58.33 | 2 | 68.7 | 2.1 | 28.9 | 2.3 |
| −2 1 8 | 1.5777 | 58.45 | 2 | 60.5 | 1.6 | 77.2 | 16.1 |
| 2 −4 0 | 1.5723 | 58.67 | 2 | 55.2 | 1.3 | 44.6 | 5.3 |
| −4 2 2 | 1.5700 | 58.77 | 2 | 67.9 | 2.0 | 36.1 | 3.5 |
| 3 0 −6 | 1.5666 | 58.90 | 2 | 72.6 | 2.2 | 79.2 | 16.7 |
| −3 3 5 | 1.5617 | 59.11 | 2 | 73.9 | 2.3 | 84.3 | 18.8 |
| 2 −4 1 | 1.5602 | 59.17 | 2 | 34.3 | 0.5 | 42.4 | 4.8 |
| 3 0 3 | 1.5565 | 59.32 | 2 | 10.0 | 0.0 | 44.7 | 5.3 |
| −4 2 3 | 1.5497 | 59.61 | 2 | 40.7 | 0.7 | 66.0 | 11.4 |
| 2 2 1 | 1.5419 | 59.95 | 2 | 58.0 | 1.4 | 50.8 | 6.7 |
| 0 3 4 | 1.5380 | 60.11 | 2 | 11.5 | 0.1 | 33.1 | 2.8 |
| 2 −4 2 | 1.5273 | 60.58 | 2 | 32.0 | 0.4 | 57.9 | 8.5 |
| 1 2 −7 | 1.5220 | 60.81 | 2 | 63.7 | 1.6 | 29.5 | 2.2 |
| −4 2 4 | 1.5099 | 61.35 | 2 | 36.5 | 0.5 | 49.9 | 6.2 |
| 3 −3 4 | 1.5035 | 61.64 | 2 | 18.5 | 0.1 | 53.0 | 7.0 |
| 4 −2 1 | 1.5025 | 61.68 | 2 | 85.9 | 2.8 | 80.4 | 16.0 |
| 1 1 7 | 1.5004 | 61.78 | 2 | 13.5 | 0.1 | 39.3 | 3.8 |
| 0 3 −6 | 1.4861 | 62.44 | 2 | 17.1 | 0.1 | 49.7 | 6.0 |
| 2 2 −5 | 1.4851 | 62.49 | 2 | 87.7 | 2.9 | 80.4 | 15.7 |
| −2 4 3 | 1.4827 | 62.60 | 2 | 84.1 | 2.6 | 80.6 | 15.8 |
| −3 3 6 | 1.4677 | 63.31 | 2 | 14.2 | 0.1 | 33.6 | 2.7 |
| 3 0 −7 | 1.4671 | 63.35 | 2 | 16.0 | 0.1 | 42.5 | 4.3 |
| 2 −3 6 | 1.4631 | 63.54 | 2 | 45.7 | 0.8 | 31.9 | 2.4 |
| 0 0 9 | 1.4617 | 63.60 | 2 | 89.4 | 2.9 | 82.5 | 16.2 |
| 3 0 4 | 1.4569 | 63.84 | 2 | 35.1 | 0.4 | 33.8 | 2.7 |
| 1 −2 8 | 1.4539 | 63.99 | 2 | 16.9 | 0.1 | 45.9 | 5.0 |
| 0 3 5 | 1.4384 | 64.76 | 2 | 36.6 | 0.5 | 40.4 | 3.8 |
| −2 1 9 | 1.4273 | 65.33 | 2 | 13.5 | 0.1 | 38.5 | 3.4 |
| 2 −4 4 | 1.4155 | 65.94 | 2 | 30.2 | 0.3 | 31.2 | 2.2 |
| 1 1 8 | 1.3612 | 68.93 | 2 | 53.7 | 0.9 | 38.3 | 3.1 |

## Limits

As a test, six supercells were drawn from the harmonic phonons' own distribution of displacements, with zero-point motion. This is the rms force that the harmonic constants miss in them, as a share of the whole, at the first of 100, 300 and 600 K where it passes 40%. The test's supercell is smaller than the phonons', and has harmonic constants of its own. A large share need not shift an element's mean frequency much.

| T (K) | All atoms of F1 | Li | Cl | Cr | Cu | Ga |
| --- | --- | --- | --- | --- | --- | --- |
| 100 | 28% | 31% | 28% | 20% | 56% | 18% |
| 300 | 88% | 51% | 88% | 29% | 98% | 28% |

Texture, absorption, anomalous scattering and diffuse scattering are left out. Each ordering is periodic, so lines that come only from its order would be weaker, broader or absent in a disordered sample. The neutron pattern is the nuclei's alone, with no magnetic lines. In F1 88% of the rms force at 300 K isn't harmonic, so its values at that temperature and above are rough. For Cu in F1 56% of the rms force isn't harmonic at 100 K, so that element's motion is rough from there. No separate long-range electric term is added to the phonons, so the splitting of longitudinal from transverse optical modes is missing at Γ and rough near it.
